# Raman spectra of a single crystal: Si3Sn2Se9O, polymorph F2

The nominal charges in Si3Sn2Se9O are Si +4, Sn +4, Se -2 and O -2.

The state of this polymorph that was run is F2-1.

The modes are from r²SCAN+rVV10, and the response to a field from r²SCAN, in our DFT code.

A single crystal shows a mode's Raman tensor entry by entry. With the laser polarised along i and the analyser along j, a line's area goes as the square of the entry ij, summed over a degenerate mode's partners, times (ν₀ − ν)⁴ (n + 1)/ν, as in a powder. So turning the crystal sorts the lines by symmetry. The tensors are those calculated for the Raman spectrum, in the Cartesian axes of the relaxed cell, and are printed in its log.

The largest area is that of the mode at 178 cm⁻¹ (A) in the geometry zz, where the squared entry is 301.1198 Å⁴/amu. With that as 100, at 532 nm and 300 K, the areas are:

| cm⁻¹ | Symmetry | xx | yy | zz | yz | xz | xy |
| --- | --- | --- | --- | --- | --- | --- | --- |
| 27.9 | B | 0.0 | 0.0 | 0.0 | 1.2 | 0.0 | 2.8 |
| 28.8 | A | 0.0 | 0.7 | 0.0 | 0.0 | 0.0 | 0.0 |
| 33.9 | B | 0.0 | 0.0 | 0.0 | 1.7 | 0.0 | 1.2 |
| 37.7 | A | 0.9 | 0.2 | 0.2 | 0.0 | 1.6 | 0.0 |
| 38.0 | B | 0.0 | 0.0 | 0.0 | 0.1 | 0.0 | 1.2 |
| 40.1 | B | 0.0 | 0.0 | 0.0 | 0.0 | 0.0 | 0.0 |
| 41.7 | A | 0.1 | 0.3 | 1.5 | 0.0 | 1.4 | 0.0 |
| 44.2 | B | 0.0 | 0.0 | 0.0 | 0.0 | 0.0 | 0.0 |
| 45.4 | A | 0.4 | 1.6 | 0.1 | 0.0 | 0.3 | 0.0 |
| 45.9 | B | 0.0 | 0.0 | 0.0 | 3.0 | 0.0 | 2.7 |
| 47.5 | A | 1.1 | 1.2 | 0.6 | 0.0 | 0.7 | 0.0 |
| 48.1 | A | 0.0 | 0.0 | 3.9 | 0.0 | 0.6 | 0.0 |
| 48.4 | B | 0.0 | 0.0 | 0.0 | 1.1 | 0.0 | 5.5 |
| 51.2 | A | 0.1 | 1.8 | 0.9 | 0.0 | 0.6 | 0.0 |
| 51.8 | A | 0.0 | 0.0 | 0.0 | 0.0 | 0.6 | 0.0 |
| 52.2 | B | 0.0 | 0.0 | 0.0 | 1.7 | 0.0 | 1.0 |
| 53.9 | A | 0.4 | 0.6 | 2.6 | 0.0 | 2.5 | 0.0 |
| 54.3 | B | 0.0 | 0.0 | 0.0 | 4.0 | 0.0 | 0.1 |
| 54.9 | A | 1.5 | 0.0 | 2.0 | 0.0 | 0.1 | 0.0 |
| 56.6 | B | 0.0 | 0.0 | 0.0 | 1.1 | 0.0 | 4.0 |
| 57.8 | A | 1.5 | 0.6 | 0.1 | 0.0 | 0.4 | 0.0 |
| 57.9 | B | 0.0 | 0.0 | 0.0 | 3.5 | 0.0 | 1.9 |
| 59.1 | B | 0.0 | 0.0 | 0.0 | 3.7 | 0.0 | 0.4 |
| 59.4 | B | 0.0 | 0.0 | 0.0 | 0.1 | 0.0 | 7.6 |
| 60.1 | A | 0.1 | 0.5 | 0.1 | 0.0 | 0.0 | 0.0 |
| 61.3 | B | 0.0 | 0.0 | 0.0 | 0.1 | 0.0 | 2.5 |
| 61.6 | A | 0.5 | 0.0 | 9.9 | 0.0 | 0.0 | 0.0 |
| 61.8 | A | 0.2 | 0.1 | 2.0 | 0.0 | 0.1 | 0.0 |
| 63.4 | A | 0.2 | 0.8 | 2.2 | 0.0 | 0.1 | 0.0 |
| 63.4 | B | 0.0 | 0.0 | 0.0 | 0.0 | 0.0 | 5.6 |
| 64.4 | B | 0.0 | 0.0 | 0.0 | 1.5 | 0.0 | 0.6 |
| 65.2 | A | 2.7 | 1.5 | 0.0 | 0.0 | 0.0 | 0.0 |
| 66.0 | B | 0.0 | 0.0 | 0.0 | 6.2 | 0.0 | 1.6 |
| 67.3 | A | 0.1 | 0.0 | 0.3 | 0.0 | 0.0 | 0.0 |
| 68.5 | B | 0.0 | 0.0 | 0.0 | 2.0 | 0.0 | 0.9 |
| 69.1 | B | 0.0 | 0.0 | 0.0 | 1.9 | 0.0 | 1.0 |
| 70.5 | A | 0.3 | 1.8 | 5.3 | 0.0 | 0.0 | 0.0 |
| 70.9 | B | 0.0 | 0.0 | 0.0 | 1.0 | 0.0 | 0.1 |
| 71.6 | A | 1.5 | 0.1 | 0.9 | 0.0 | 0.1 | 0.0 |
| 72.5 | A | 1.5 | 0.0 | 0.3 | 0.0 | 0.0 | 0.0 |
| 73.6 | A | 0.3 | 0.0 | 0.1 | 0.0 | 0.2 | 0.0 |
| 74.0 | B | 0.0 | 0.0 | 0.0 | 0.3 | 0.0 | 0.6 |
| 75.6 | B | 0.0 | 0.0 | 0.0 | 0.6 | 0.0 | 1.2 |
| 76.1 | A | 0.4 | 0.1 | 0.1 | 0.0 | 0.2 | 0.0 |
| 77.0 | B | 0.0 | 0.0 | 0.0 | 1.1 | 0.0 | 0.4 |
| 77.4 | A | 0.3 | 1.1 | 2.7 | 0.0 | 0.2 | 0.0 |
| 79.0 | B | 0.0 | 0.0 | 0.0 | 0.2 | 0.0 | 0.0 |
| 79.6 | A | 0.3 | 0.7 | 0.8 | 0.0 | 0.7 | 0.0 |
| 81.0 | B | 0.0 | 0.0 | 0.0 | 1.3 | 0.0 | 0.4 |
| 81.3 | B | 0.0 | 0.0 | 0.0 | 1.7 | 0.0 | 0.1 |
| 82.5 | A | 0.2 | 0.6 | 14.8 | 0.0 | 5.1 | 0.0 |
| 83.6 | A | 0.3 | 1.4 | 0.2 | 0.0 | 0.4 | 0.0 |
| 87.3 | B | 0.0 | 0.0 | 0.0 | 0.1 | 0.0 | 0.7 |
| 89.2 | B | 0.0 | 0.0 | 0.0 | 0.3 | 0.0 | 0.1 |
| 89.7 | A | 1.7 | 0.6 | 0.0 | 0.0 | 1.4 | 0.0 |
| 91.5 | A | 0.8 | 0.0 | 1.4 | 0.0 | 8.2 | 0.0 |
| 92.4 | B | 0.0 | 0.0 | 0.0 | 1.6 | 0.0 | 1.2 |
| 92.9 | A | 3.6 | 3.1 | 1.3 | 0.0 | 0.0 | 0.0 |
| 94.8 | B | 0.0 | 0.0 | 0.0 | 0.1 | 0.0 | 0.5 |
| 98.7 | B | 0.0 | 0.0 | 0.0 | 0.9 | 0.0 | 0.0 |
| 99.7 | B | 0.0 | 0.0 | 0.0 | 1.0 | 0.0 | 1.1 |
| 102.1 | A | 1.0 | 0.0 | 0.5 | 0.0 | 3.7 | 0.0 |
| 103.0 | A | 0.0 | 0.0 | 1.0 | 0.0 | 1.2 | 0.0 |
| 106.3 | B | 0.0 | 0.0 | 0.0 | 0.2 | 0.0 | 0.4 |
| 109.2 | A | 0.8 | 0.1 | 2.0 | 0.0 | 0.0 | 0.0 |
| 111.9 | A | 0.7 | 0.0 | 0.0 | 0.0 | 0.1 | 0.0 |
| 112.0 | B | 0.0 | 0.0 | 0.0 | 4.2 | 0.0 | 0.0 |
| 113.2 | B | 0.0 | 0.0 | 0.0 | 0.0 | 0.0 | 4.6 |
| 114.2 | B | 0.0 | 0.0 | 0.0 | 0.2 | 0.0 | 0.7 |
| 115.0 | A | 0.1 | 0.0 | 0.1 | 0.0 | 0.4 | 0.0 |
| 117.5 | A | 2.8 | 0.8 | 4.3 | 0.0 | 0.0 | 0.0 |
| 117.6 | B | 0.0 | 0.0 | 0.0 | 0.5 | 0.0 | 0.8 |
| 120.3 | B | 0.0 | 0.0 | 0.0 | 0.3 | 0.0 | 1.0 |
| 120.9 | A | 0.1 | 0.0 | 0.1 | 0.0 | 0.0 | 0.0 |
| 122.0 | A | 0.1 | 0.2 | 0.2 | 0.0 | 0.2 | 0.0 |
| 123.2 | A | 10.3 | 2.7 | 13.8 | 0.0 | 0.1 | 0.0 |
| 126.6 | B | 0.0 | 0.0 | 0.0 | 0.9 | 0.0 | 2.7 |
| 128.5 | B | 0.0 | 0.0 | 0.0 | 3.0 | 0.0 | 0.2 |
| 131.2 | A | 0.2 | 0.1 | 1.0 | 0.0 | 1.8 | 0.0 |
| 137.3 | A | 0.6 | 0.6 | 0.5 | 0.0 | 2.7 | 0.0 |
| 141.8 | A | 2.6 | 1.1 | 0.1 | 0.0 | 0.1 | 0.0 |
| 143.8 | B | 0.0 | 0.0 | 0.0 | 0.2 | 0.0 | 0.0 |
| 145.0 | A | 0.0 | 0.1 | 2.6 | 0.0 | 0.0 | 0.0 |
| 148.2 | A | 1.5 | 0.0 | 2.8 | 0.0 | 1.6 | 0.0 |
| 152.3 | B | 0.0 | 0.0 | 0.0 | 0.0 | 0.0 | 0.0 |
| 153.0 | B | 0.0 | 0.0 | 0.0 | 0.0 | 0.0 | 0.0 |
| 161.6 | B | 0.0 | 0.0 | 0.0 | 0.2 | 0.0 | 0.1 |
| 164.3 | B | 0.0 | 0.0 | 0.0 | 0.3 | 0.0 | 0.2 |
| 169.5 | A | 2.8 | 0.1 | 0.2 | 0.0 | 1.4 | 0.0 |
| 175.0 | A | 56.6 | 29.0 | 74.2 | 0.0 | 0.1 | 0.0 |
| 176.8 | B | 0.0 | 0.0 | 0.0 | 0.3 | 0.0 | 0.5 |
| 178.0 | A | 85.0 | 69.4 | 100.0 | 0.0 | 0.2 | 0.0 |
| 183.7 | B | 0.0 | 0.0 | 0.0 | 0.0 | 0.0 | 0.9 |
| 185.7 | A | 0.7 | 1.2 | 0.0 | 0.0 | 0.6 | 0.0 |
| 190.1 | B | 0.0 | 0.0 | 0.0 | 0.3 | 0.0 | 0.1 |
| 193.1 | A | 1.2 | 0.0 | 0.2 | 0.0 | 0.0 | 0.0 |
| 193.8 | B | 0.0 | 0.0 | 0.0 | 0.1 | 0.0 | 0.0 |
| 196.5 | A | 0.7 | 0.4 | 0.7 | 0.0 | 0.1 | 0.0 |
| 205.7 | A | 0.1 | 0.0 | 0.2 | 0.0 | 0.1 | 0.0 |
| 208.3 | B | 0.0 | 0.0 | 0.0 | 0.4 | 0.0 | 0.2 |
| 209.3 | B | 0.0 | 0.0 | 0.0 | 0.3 | 0.0 | 0.3 |
| 211.6 | A | 0.1 | 1.5 | 0.0 | 0.0 | 0.0 | 0.0 |
| 213.8 | B | 0.0 | 0.0 | 0.0 | 0.0 | 0.0 | 0.4 |
| 213.8 | B | 0.0 | 0.0 | 0.0 | 0.0 | 0.0 | 0.4 |
| 214.1 | A | 0.1 | 1.2 | 3.0 | 0.0 | 0.2 | 0.0 |
| 216.0 | B | 0.0 | 0.0 | 0.0 | 0.0 | 0.0 | 0.0 |
| 216.1 | A | 2.2 | 0.4 | 2.0 | 0.0 | 2.9 | 0.0 |
| 223.3 | B | 0.0 | 0.0 | 0.0 | 0.0 | 0.0 | 0.2 |
| 223.5 | A | 0.2 | 2.2 | 1.5 | 0.0 | 0.0 | 0.0 |
| 224.6 | B | 0.0 | 0.0 | 0.0 | 0.1 | 0.0 | 0.5 |
| 224.8 | A | 0.5 | 0.2 | 5.2 | 0.0 | 1.2 | 0.0 |
| 225.8 | A | 0.1 | 0.3 | 0.2 | 0.0 | 0.2 | 0.0 |
| 226.7 | B | 0.0 | 0.0 | 0.0 | 0.1 | 0.0 | 0.1 |
| 227.4 | A | 4.3 | 0.1 | 2.3 | 0.0 | 3.2 | 0.0 |
| 228.6 | B | 0.0 | 0.0 | 0.0 | 0.8 | 0.0 | 0.1 |
| 229.0 | A | 0.0 | 0.0 | 0.2 | 0.0 | 0.3 | 0.0 |
| 231.7 | B | 0.0 | 0.0 | 0.0 | 0.0 | 0.0 | 0.1 |
| 235.1 | B | 0.0 | 0.0 | 0.0 | 1.0 | 0.0 | 0.2 |
| 235.3 | A | 0.1 | 0.1 | 2.3 | 0.0 | 0.2 | 0.0 |
| 239.7 | B | 0.0 | 0.0 | 0.0 | 0.3 | 0.0 | 0.5 |
| 240.9 | A | 0.1 | 0.2 | 0.0 | 0.0 | 0.0 | 0.0 |
| 241.7 | B | 0.0 | 0.0 | 0.0 | 0.1 | 0.0 | 2.6 |
| 242.7 | A | 1.0 | 0.4 | 0.5 | 0.0 | 0.0 | 0.0 |
| 243.3 | A | 0.2 | 0.0 | 1.5 | 0.0 | 0.0 | 0.0 |
| 244.0 | B | 0.0 | 0.0 | 0.0 | 2.9 | 0.0 | 0.0 |
| 244.9 | A | 0.0 | 0.1 | 0.0 | 0.0 | 0.0 | 0.0 |
| 246.2 | B | 0.0 | 0.0 | 0.0 | 0.3 | 0.0 | 0.4 |
| 246.9 | A | 0.1 | 0.0 | 0.4 | 0.0 | 0.0 | 0.0 |
| 247.7 | B | 0.0 | 0.0 | 0.0 | 0.2 | 0.0 | 0.2 |
| 249.9 | B | 0.0 | 0.0 | 0.0 | 0.1 | 0.0 | 0.2 |
| 251.5 | A | 0.1 | 0.3 | 0.1 | 0.0 | 0.7 | 0.0 |
| 253.4 | A | 0.4 | 0.3 | 2.7 | 0.0 | 1.1 | 0.0 |
| 259.9 | B | 0.0 | 0.0 | 0.0 | 0.0 | 0.0 | 0.1 |
| 261.0 | B | 0.0 | 0.0 | 0.0 | 0.3 | 0.0 | 0.1 |
| 267.5 | A | 0.1 | 0.0 | 0.0 | 0.0 | 0.1 | 0.0 |
| 325.5 | A | 0.2 | 0.2 | 0.5 | 0.0 | 0.0 | 0.0 |
| 329.1 | A | 0.2 | 0.0 | 0.0 | 0.0 | 0.1 | 0.0 |
| 357.0 | B | 0.0 | 0.0 | 0.0 | 0.2 | 0.0 | 0.3 |
| 357.5 | A | 0.1 | 0.0 | 0.0 | 0.0 | 0.2 | 0.0 |
| 362.6 | B | 0.0 | 0.0 | 0.0 | 0.2 | 0.0 | 0.1 |
| 376.1 | B | 0.0 | 0.0 | 0.0 | 0.0 | 0.0 | 0.0 |
| 378.7 | B | 0.0 | 0.0 | 0.0 | 0.0 | 0.0 | 0.1 |
| 386.8 | A | 0.1 | 0.2 | 0.4 | 0.0 | 0.2 | 0.0 |
| 386.9 | A | 0.3 | 0.0 | 0.1 | 0.0 | 0.1 | 0.0 |
| 390.6 | A | 0.0 | 0.0 | 0.1 | 0.0 | 0.0 | 0.0 |
| 395.6 | B | 0.0 | 0.0 | 0.0 | 0.1 | 0.0 | 0.0 |
| 398.5 | A | 0.3 | 0.0 | 0.5 | 0.0 | 0.0 | 0.0 |
| 407.1 | B | 0.0 | 0.0 | 0.0 | 0.0 | 0.0 | 0.2 |
| 411.7 | A | 0.0 | 0.2 | 0.2 | 0.0 | 0.0 | 0.0 |
| 415.0 | B | 0.0 | 0.0 | 0.0 | 0.1 | 0.0 | 0.0 |
| 416.5 | B | 0.0 | 0.0 | 0.0 | 0.5 | 0.0 | 0.1 |
| 418.6 | A | 0.7 | 0.0 | 0.0 | 0.0 | 0.5 | 0.0 |
| 422.1 | B | 0.0 | 0.0 | 0.0 | 0.3 | 0.0 | 0.7 |
| 434.0 | B | 0.0 | 0.0 | 0.0 | 0.9 | 0.0 | 0.4 |
| 434.2 | A | 0.2 | 0.0 | 1.1 | 0.0 | 0.5 | 0.0 |
| 436.4 | B | 0.0 | 0.0 | 0.0 | 0.4 | 0.0 | 0.9 |
| 438.8 | A | 0.1 | 0.6 | 0.3 | 0.0 | 0.0 | 0.0 |
| 444.0 | A | 0.8 | 0.4 | 0.3 | 0.0 | 0.5 | 0.0 |
| 445.6 | A | 0.4 | 0.4 | 0.2 | 0.0 | 0.1 | 0.0 |
| 446.2 | B | 0.0 | 0.0 | 0.0 | 0.4 | 0.0 | 0.2 |
| 450.1 | B | 0.0 | 0.0 | 0.0 | 0.1 | 0.0 | 0.0 |
| 450.9 | A | 0.0 | 0.2 | 0.1 | 0.0 | 0.1 | 0.0 |
| 453.3 | A | 0.1 | 0.4 | 0.0 | 0.0 | 0.0 | 0.0 |
| 455.9 | B | 0.0 | 0.0 | 0.0 | 0.3 | 0.0 | 0.2 |
| 456.0 | A | 0.1 | 0.1 | 0.1 | 0.0 | 0.0 | 0.0 |
| 463.8 | B | 0.0 | 0.0 | 0.0 | 0.7 | 0.0 | 0.3 |
| 466.6 | A | 0.0 | 0.1 | 0.0 | 0.0 | 0.4 | 0.0 |
| 470.3 | B | 0.0 | 0.0 | 0.0 | 0.0 | 0.0 | 0.0 |
| 473.3 | B | 0.0 | 0.0 | 0.0 | 0.0 | 0.0 | 0.0 |
| 516.9 | A | 0.1 | 0.0 | 0.1 | 0.0 | 0.0 | 0.0 |
| 701.7 | A | 0.0 | 0.0 | 0.0 | 0.0 | 0.0 | 0.0 |
| 716.1 | B | 0.0 | 0.0 | 0.0 | 0.0 | 0.0 | 0.1 |
| 716.3 | B | 0.0 | 0.0 | 0.0 | 0.1 | 0.0 | 0.0 |
| 1005.0 | A | 0.0 | 0.0 | 0.0 | 0.0 | 0.1 | 0.0 |
| 1009.3 | B | 0.0 | 0.0 | 0.0 | 0.0 | 0.0 | 0.0 |
| 1023.1 | B | 0.0 | 0.0 | 0.0 | 0.0 | 0.0 | 0.0 |
| 1100.8 | A | 0.1 | 0.0 | 0.1 | 0.0 | 0.0 | 0.0 |

The polar modes' values are for transverse waves, and a geometry that makes a longitudinal or an oblique wave would shift them.

The Raman tensors are static ones, which hold for a laser well below the crystal's electronic transitions. On its k-mesh, r²SCAN+rVV10 gives a gap of 1.83 eV and a smallest direct gap of 1.84 eV. The r²SCAN run for the field gives a gap of 1.84 eV on its own mesh. The laser's 2.33 eV is above every gap calculated here, so the crystal is likely to absorb the light and scatter it resonantly.

These gaps are only a guide to where absorption starts, since semilocal functionals tend to make gaps too small, a k-mesh can miss the band edges, and excitons are left out. The modes' frequencies and symmetries don't depend on the laser, but the strengths are those of scattering far from resonance, and a spectrum measured with this laser may have different ones.

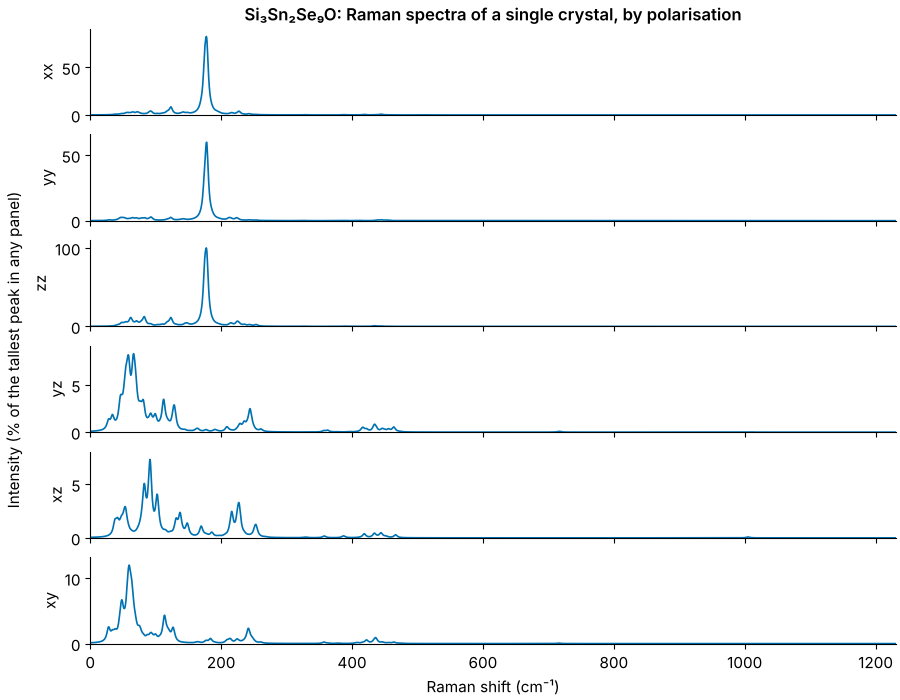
The Raman spectra of a single crystal of polymorph F2 of Si3Sn2Se9O at 532 nm and 300 K, with resonance left out. Each panel's two letters are the Cartesian axes along which the incoming and the scattered light are polarised, and each has its own scale. Lines are drawn 6 cm⁻¹ wide.
